# Absorption with the atoms in motion: K4TaNbVSbO12, polymorph S14

The nominal charges in K4TaNbVSbO12 are K +1, Ta +5, Nb +5, V +5, Sb +5 and O -2.

## Absorption with the atoms in motion, of K4TaNbVSbO12 in polymorph S14

Structure: S39 (Cm), 60 atoms; these results are for that ordering alone

Displacing a supercell's atoms lets light drive transitions that the static crystal forbids, by momentum or by symmetry, and it shifts and smears the allowed ones. So the independent-particle spectrum of the main supercell of 120 atoms, from the calculation of the gap against temperature, is compared at rest and as displaced for 300 K. Each is VASP's, in r²SCAN+rVV10 at the held density, on a 3×2×2 mesh of 6 distinct wave vectors, with Gaussians of 0.1 eV. It is used up to 6.63 eV, within which the empty bands cover every transition. The density comes from one wave vector and the mesh need not have the crystal's symmetry, so directions that should be alike can differ a little.

### At rest

The least gap on the mesh is 2.6253 eV. VASP printed these diagonal components:

```
  frequency dependent IMAGINARY DIELECTRIC FUNCTION (independent particle, no local field effects) density-density
     E(ev)      X         Y         Z
    1.500000    0.000000    0.000000    0.000000
    1.600000    0.000000    0.000000    0.000000
    1.700000    0.000000    0.000000    0.000000
    1.800000    0.000000    0.000000    0.000000
    1.900000    0.000000    0.000000    0.000000
    2.000000    0.000000    0.000000    0.000000
    2.100000    0.000000    0.000000    0.000000
    2.200000    0.000000    0.000000    0.000000
    2.300000    0.000000    0.000000    0.000000
    2.400000    0.000001    0.000001    0.000003
    2.500000    0.000116    0.000054    0.000233
    2.600000    0.002225    0.000877    0.004111
    2.700000    0.011162    0.004926    0.020392
    2.800000    0.020787    0.011847    0.036501
    2.900000    0.025194    0.026875    0.067145
    3.000000    0.058610    0.080626    0.150574
    3.100000    0.149705    0.182626    0.269008
    3.200000    0.540250    0.533816    0.559998
    3.300000    0.962257    0.911291    0.808144
    3.400000    0.997563    1.072827    2.061664
    3.500000    1.520267    1.816355    5.658642
    3.600000    1.819320    2.376974    8.345533
    3.700000    2.163638    3.237465    9.270477
    3.800000    2.458773    4.616968    8.205712
    3.900000    2.348234    4.466424    6.353498
    4.000000    2.371935    4.202099    4.605608
    4.100000    2.401484    4.286349    3.625876
    4.200000    2.653418    4.285121    3.879055
    4.300000    3.371436    4.902785    3.669586
    4.400000    5.013708    7.337436    4.095947
    4.500000    5.709692   10.322467    4.789144
    4.600000    4.443709   10.998327    5.257209
    4.700000    4.364625    7.938596    5.936703
    4.800000    5.976756    5.186220    5.707545
    4.900000    6.701491    3.980516    5.450868
    5.000000    6.139726    3.751879    5.377303
    5.100000    6.495909    3.620558    5.289993
    5.200000    6.534152    3.701506    4.846413
    5.300000    5.415313    4.150965    4.452158
    5.400000    5.017870    4.587962    4.113151
    5.500000    5.315541    5.114948    4.405884
    5.600000    5.857275    5.756402    4.744665
    5.700000    5.726836    5.945925    4.689602
    5.800000    4.991655    5.424323    4.327479
    5.900000    4.801926    5.220256    4.302427
    6.000000    4.976961    5.362791    4.464218
    6.100000    4.608984    5.044974    4.682045
    6.200000    4.063567    4.819616    4.448403
    6.300000    4.330227    4.540862    3.845424
    6.400000    4.128545    4.381022    3.731998
    6.500000    3.671604    4.308480    4.017524
    6.600000    3.719191    3.916281    3.912829
```

### At 300 K, pattern 1, forward

The least gap on the mesh is 2.1470 eV. VASP printed these diagonal components:

```
  frequency dependent IMAGINARY DIELECTRIC FUNCTION (independent particle, no local field effects) density-density
     E(ev)      X         Y         Z
    1.500000    0.000000    0.000000    0.000000
    1.600000    0.000000    0.000000    0.000000
    1.700000    0.000000    0.000000    0.000000
    1.800000    0.000000    0.000000    0.000000
    1.900000    0.000011    0.000019    0.000001
    2.000000    0.001235    0.001812    0.000125
    2.100000    0.024203    0.031492    0.003567
    2.200000    0.087633    0.110106    0.022207
    2.300000    0.075294    0.096347    0.037205
    2.400000    0.046136    0.056847    0.049373
    2.500000    0.069857    0.078575    0.109968
    2.600000    0.120137    0.121504    0.175420
    2.700000    0.149812    0.154384    0.234130
    2.800000    0.184889    0.204657    0.373867
    2.900000    0.288778    0.331608    0.623661
    3.000000    0.501311    0.634304    0.882596
    3.100000    0.777711    0.986253    1.360193
    3.200000    0.988875    1.274364    1.928849
    3.300000    1.283411    1.681246    2.533079
    3.400000    1.589304    1.961504    3.741583
    3.500000    1.817091    2.443945    4.988614
    3.600000    2.119402    3.416643    5.964183
    3.700000    2.084947    3.897642    5.974029
    3.800000    2.175274    4.051417    6.062702
    3.900000    2.320675    4.185376    5.883434
    4.000000    2.442153    4.218313    5.323833
    4.100000    2.627259    4.487031    4.990110
    4.200000    2.911993    4.768945    4.684523
    4.300000    3.195359    4.996269    4.578157
    4.400000    3.444878    5.682849    4.603684
    4.500000    3.959346    6.473794    4.568231
    4.600000    4.812663    6.504284    4.652227
    4.700000    5.453038    6.199257    4.798338
    4.800000    5.896615    5.778693    4.693764
    4.900000    5.791736    5.432489    4.616538
    5.000000    5.763310    5.118676    4.721553
    5.100000    5.770051    4.907631    4.790514
    5.200000    6.106753    4.979324    4.736731
    5.300000    6.214510    5.036774    4.549705
    5.400000    6.094367    4.810366    4.376451
    5.500000    5.899253    4.793492    4.392880
    5.600000    5.518479    4.880438    4.476311
    5.700000    5.187579    4.871789    4.565381
    5.800000    5.100275    4.921732    4.690839
    5.900000    4.964364    5.085372    4.575800
    6.000000    4.547979    4.937888    4.286603
    6.100000    4.443758    4.830172    4.227955
    6.200000    4.429346    4.672677    4.337326
    6.300000    4.305911    4.540137    4.281160
    6.400000    4.150018    4.450212    3.979533
    6.500000    3.830822    4.036083    3.731170
    6.600000    3.592173    3.593064    3.504906
```

### At 300 K, pattern 1, reversed

The least gap on the mesh is 2.2573 eV. VASP printed these diagonal components:

```
  frequency dependent IMAGINARY DIELECTRIC FUNCTION (independent particle, no local field effects) density-density
     E(ev)      X         Y         Z
    1.500000    0.000000    0.000000    0.000000
    1.600000    0.000000    0.000000    0.000000
    1.700000    0.000000    0.000000    0.000000
    1.800000    0.000000    0.000000    0.000000
    1.900000    0.000000    0.000000    0.000000
    2.000000    0.000003    0.000003    0.000005
    2.100000    0.000296    0.000305    0.000500
    2.200000    0.005348    0.005942    0.007914
    2.300000    0.025424    0.028598    0.028461
    2.400000    0.044282    0.047110    0.042927
    2.500000    0.058699    0.065816    0.074909
    2.600000    0.068061    0.080792    0.133688
    2.700000    0.071382    0.080890    0.186262
    2.800000    0.100008    0.114911    0.272512
    2.900000    0.188951    0.213819    0.412433
    3.000000    0.320875    0.369311    0.505324
    3.100000    0.506940    0.613073    0.776697
    3.200000    0.892116    0.928934    1.233217
    3.300000    1.076694    1.128641    1.982047
    3.400000    1.209325    1.438920    3.043147
    3.500000    1.459923    1.828938    4.287184
    3.600000    1.677620    2.152222    5.130869
    3.700000    1.888649    2.700175    5.628539
    3.800000    1.971260    3.570543    5.541148
    3.900000    2.002413    3.912505    5.236115
    4.000000    2.124886    3.971018    5.132611
    4.100000    2.667085    4.073154    4.849110
    4.200000    3.422245    4.845412    4.449372
    4.300000    3.718600    5.956840    4.154359
    4.400000    3.775750    6.839231    4.301155
    4.500000    4.313897    7.071372    4.809218
    4.600000    4.803087    6.785651    5.265649
    4.700000    4.963605    6.485821    5.428057
    4.800000    4.771328    5.801150    5.438118
    4.900000    4.957351    5.071856    5.445382
    5.000000    5.428431    4.765775    5.151912
    5.100000    5.444580    4.520668    4.912310
    5.200000    5.211415    4.375519    4.969413
    5.300000    5.032757    4.437446    4.997637
    5.400000    4.866907    4.522064    4.959875
    5.500000    5.015600    4.818715    4.897119
    5.600000    5.234891    5.310624    4.855649
    5.700000    5.414218    5.353778    4.785187
    5.800000    5.210315    5.421849    4.637977
    5.900000    5.057862    5.300516    4.365930
    6.000000    4.677026    4.775235    4.209054
    6.100000    4.344727    4.480783    4.246944
    6.200000    4.257588    4.566174    4.193506
    6.300000    4.056311    4.613358    4.096230
    6.400000    3.870012    4.290828    3.849961
    6.500000    3.756827    4.015247    3.462781
    6.600000    3.571294    3.841265    3.198406
```

### At 300 K, pattern 2, forward

The least gap on the mesh is 2.2418 eV. VASP printed these diagonal components:

```
  frequency dependent IMAGINARY DIELECTRIC FUNCTION (independent particle, no local field effects) density-density
     E(ev)      X         Y         Z
    1.500000    0.000000    0.000000    0.000000
    1.600000    0.000000    0.000000    0.000000
    1.700000    0.000000    0.000000    0.000000
    1.800000    0.000000    0.000000    0.000000
    1.900000    0.000000    0.000000    0.000000
    2.000000    0.000002    0.000003    0.000003
    2.100000    0.000136    0.000203    0.000234
    2.200000    0.001750    0.002180    0.002733
    2.300000    0.005907    0.005983    0.009358
    2.400000    0.016011    0.013801    0.028252
    2.500000    0.041698    0.038944    0.063960
    2.600000    0.089463    0.088426    0.142803
    2.700000    0.129972    0.127145    0.284466
    2.800000    0.174996    0.176882    0.529267
    2.900000    0.231843    0.260827    0.748670
    3.000000    0.433921    0.468280    1.013838
    3.100000    0.708859    0.718757    1.478234
    3.200000    0.932009    0.987388    2.137082
    3.300000    1.120250    1.298448    3.220634
    3.400000    1.341236    1.531088    4.328932
    3.500000    1.598101    1.831276    4.923269
    3.600000    1.807260    2.331582    5.252493
    3.700000    2.082466    2.765701    4.949752
    3.800000    2.136296    3.154274    4.459826
    3.900000    2.063712    3.894713    4.447013
    4.000000    2.152713    4.384817    4.144414
    4.100000    2.413562    4.526711    3.750189
    4.200000    2.859987    4.889178    3.860696
    4.300000    3.264074    5.427880    4.181458
    4.400000    3.427735    6.525138    4.415692
    4.500000    3.870167    7.323745    4.710526
    4.600000    4.738012    7.661463    4.959889
    4.700000    5.212355    6.646143    5.044312
    4.800000    5.271642    6.023582    5.456598
    4.900000    5.363693    5.202324    6.010541
    5.000000    5.745799    4.564740    6.143484
    5.100000    6.352315    4.661422    5.893329
    5.200000    6.599344    4.843740    5.561936
    5.300000    6.692126    5.019166    5.045061
    5.400000    6.512664    5.206951    4.566799
    5.500000    6.241151    5.117394    4.502286
    5.600000    5.671298    5.003760    4.549296
    5.700000    5.297915    5.122765    4.629770
    5.800000    5.218348    5.082761    4.606215
    5.900000    5.020291    4.920403    4.500173
    6.000000    4.861915    4.774959    4.332509
    6.100000    4.525060    4.836145    4.069517
    6.200000    4.249570    4.967529    4.067548
    6.300000    4.154082    4.837787    4.136282
    6.400000    3.941356    4.520845    4.068138
    6.500000    3.756568    4.293602    3.864294
    6.600000    3.442646    3.902592    3.557672
```

### At 300 K, pattern 2, reversed

The least gap on the mesh is 2.0182 eV. VASP printed these diagonal components:

```
  frequency dependent IMAGINARY DIELECTRIC FUNCTION (independent particle, no local field effects) density-density
     E(ev)      X         Y         Z
    1.500000    0.000000    0.000000    0.000000
    1.600000    0.000000    0.000000    0.000000
    1.700000    0.000000    0.000000    0.000000
    1.800000    0.000017    0.000003    0.000032
    1.900000    0.000758    0.000387    0.001200
    2.000000    0.008852    0.009398    0.007673
    2.100000    0.038027    0.048506    0.013091
    2.200000    0.062237    0.073160    0.013311
    2.300000    0.071874    0.078602    0.033866
    2.400000    0.076972    0.083275    0.057343
    2.500000    0.069549    0.076735    0.073392
    2.600000    0.087825    0.089565    0.147107
    2.700000    0.101705    0.102035    0.275109
    2.800000    0.144594    0.171137    0.538006
    2.900000    0.276942    0.376715    0.817935
    3.000000    0.506370    0.684542    1.169205
    3.100000    0.723905    0.940072    1.832801
    3.200000    0.976157    1.293980    2.233374
    3.300000    1.214406    1.650112    2.566422
    3.400000    1.346951    1.828613    3.222361
    3.500000    1.505073    1.996107    3.662512
    3.600000    1.727574    2.575475    3.947634
    3.700000    2.041276    3.550987    4.217319
    3.800000    2.404705    4.326068    4.734805
    3.900000    2.817023    4.631457    5.388513
    4.000000    3.402273    4.846224    5.785473
    4.100000    3.702870    5.362717    6.176667
    4.200000    3.907761    6.133320    6.081825
    4.300000    4.228673    7.329104    5.799527
    4.400000    4.630124    8.497264    5.941484
    4.500000    4.936455    7.837385    6.027610
    4.600000    5.322565    6.592815    5.985494
    4.700000    5.566340    5.763971    5.691797
    4.800000    5.548850    5.025176    5.231820
    4.900000    5.282686    4.523647    4.791856
    5.000000    5.385756    4.381421    4.511922
    5.100000    5.666243    4.538308    4.382230
    5.200000    5.545002    4.503629    4.331276
    5.300000    5.164919    4.417960    4.218266
    5.400000    4.781484    4.416736    4.201325
    5.500000    4.677857    4.427329    4.070298
    5.600000    4.656266    4.480959    3.999431
    5.700000    4.370886    4.672070    4.063911
    5.800000    4.164027    4.778700    4.030130
    5.900000    4.176293    4.841485    4.023096
    6.000000    4.171096    4.795463    3.932615
    6.100000    4.151276    4.614146    3.786356
    6.200000    4.043037    4.346719    3.732705
    6.300000    3.861136    4.206905    3.693056
    6.400000    3.848641    4.011775    3.634045
    6.500000    3.926952    3.972312    3.567233
    6.600000    3.805796    3.955666    3.506349
```

### The onset and the weight

VASP's data file has the same curves more finely. Averaged over the three directions, over steps of 0.02 eV, and over each pair of arrangements, they are:

```
E (eV), at rest, pattern 1, pattern 2
1.86 0.0000 0.0000 0.0001
1.88 0.0000 0.0000 0.0002
1.90 0.0000 0.0000 0.0004
1.92 0.0000 0.0000 0.0007
1.94 0.0000 0.0000 0.0012
1.96 0.0000 0.0001 0.0019
1.98 0.0000 0.0003 0.0029
2.00 0.0000 0.0005 0.0043
2.02 0.0000 0.0011 0.0062
2.04 0.0000 0.0021 0.0084
2.06 0.0000 0.0038 0.0110
2.08 0.0000 0.0064 0.0138
2.10 0.0000 0.0101 0.0167
2.12 0.0000 0.0150 0.0194
2.14 0.0000 0.0209 0.0217
2.16 0.0000 0.0274 0.0236
2.18 0.0000 0.0339 0.0249
2.20 0.0000 0.0398 0.0259
2.22 0.0000 0.0444 0.0267
2.24 0.0000 0.0475 0.0277
2.26 0.0000 0.0490 0.0292
2.28 0.0000 0.0492 0.0315
2.30 0.0000 0.0485 0.0343
2.32 0.0000 0.0475 0.0374
2.34 0.0000 0.0465 0.0404
2.36 0.0000 0.0460 0.0429
2.38 0.0000 0.0464 0.0447
2.40 0.0000 0.0479 0.0459
2.42 0.0000 0.0507 0.0470
2.44 0.0000 0.0550 0.0486
2.46 0.0000 0.0609 0.0511
2.48 0.0001 0.0681 0.0551
2.50 0.0001 0.0763 0.0608
2.52 0.0003 0.0850 0.0681
2.54 0.0005 0.0938 0.0769
2.56 0.0009 0.1021 0.0866
2.58 0.0015 0.1097 0.0970
2.60 0.0024 0.1166 0.1075
2.62 0.0037 0.1228 0.1183
2.64 0.0053 0.1285 0.1294
2.66 0.0073 0.1340 0.1413
2.68 0.0096 0.1398 0.1547
2.70 0.0122 0.1462 0.1702
2.72 0.0147 0.1538 0.1884
2.74 0.0172 0.1633 0.2096
2.76 0.0194 0.1752 0.2338
2.78 0.0213 0.1903 0.2605
2.80 0.0230 0.2087 0.2892
2.82 0.0248 0.2305 0.3194
2.84 0.0268 0.2555 0.3506
2.86 0.0298 0.2829 0.3827
2.88 0.0339 0.3123 0.4163
2.90 0.0398 0.3433 0.4524
2.92 0.0478 0.3759 0.4926
2.94 0.0576 0.4107 0.5382
2.96 0.0693 0.4484 0.5902
2.98 0.0825 0.4899 0.6487
3.00 0.0966 0.5359 0.7130
3.02 0.1117 0.5867 0.7815
3.04 0.1280 0.6425 0.8526
3.06 0.1467 0.7030 0.9246
3.08 0.1700 0.7680 0.9962
3.10 0.2011 0.8370 1.0671
3.12 0.2433 0.9093 1.1371
3.14 0.2993 0.9837 1.2072
3.16 0.3699 1.0589 1.2783
3.18 0.4533 1.1337 1.3513
3.20 0.5448 1.2077 1.4268
3.22 0.6370 1.2816 1.5052
3.24 0.7222 1.3571 1.5865
3.26 0.7941 1.4365 1.6705
3.28 0.8502 1.5219 1.7569
3.30 0.8937 1.6146 1.8451
3.32 0.9338 1.7146 1.9340
3.34 0.9854 1.8207 2.0222
3.36 1.0664 1.9316 2.1080
3.38 1.1941 2.0462 2.1897
3.40 1.3814 2.1642 2.2662
3.42 1.6322 2.2854 2.3369
3.44 1.9396 2.4104 2.4024
3.46 2.2861 2.5389 2.4643
3.48 2.6470 2.6706 2.5247
3.50 2.9963 2.8043 2.5863
3.52 3.3131 2.9378 2.6509
3.54 3.5864 3.0685 2.7195
3.56 3.8160 3.1930 2.7917
3.58 4.0100 3.3078 2.8659
3.60 4.1798 3.4092 2.9402
3.62 4.3354 3.4947 3.0127
3.64 4.4833 3.5635 3.0820
3.66 4.6257 3.6172 3.1477
3.68 4.7621 3.6594 3.2096
3.70 4.8896 3.6956 3.2677
3.72 5.0021 3.7312 3.3225
3.74 5.0897 3.7697 3.3749
3.76 5.1402 3.8119 3.4266
3.78 5.1422 3.8552 3.4796
3.80 5.0907 3.8948 3.5363
3.82 4.9898 3.9254 3.5980
3.84 4.8529 3.9430 3.6648
3.86 4.6977 3.9469 3.7349
3.88 4.5403 3.9389 3.8055
3.90 4.3900 3.9232 3.8734
3.92 4.2487 3.9049 3.9360
3.94 4.1135 3.8882 3.9916
3.96 3.9808 3.8759 4.0400
3.98 3.8507 3.8696 4.0819
4.00 3.7274 3.8691 4.1192
4.02 3.6185 3.8742 4.1543
4.04 3.5318 3.8844 4.1900
4.06 3.4727 3.8998 4.2289
4.08 3.4427 3.9212 4.2728
4.10 3.4392 3.9494 4.3225
4.12 3.4565 3.9850 4.3774
4.14 3.4876 4.0275 4.4363
4.16 3.5258 4.0758 4.4973
4.18 3.5661 4.1275 4.5593
4.20 3.6059 4.1804 4.6223
4.22 3.6465 4.2325 4.6881
4.24 3.6934 4.2832 4.7597
4.26 3.7565 4.3327 4.8408
4.28 3.8488 4.3822 4.9339
4.30 3.9848 4.4335 5.0391
4.32 4.1764 4.4886 5.1533
4.34 4.4297 4.5493 5.2709
4.36 4.7419 4.6171 5.3843
4.38 5.0999 4.6925 5.4864
4.40 5.4822 4.7749 5.5717
4.42 5.8629 4.8622 5.6385
4.44 6.2157 4.9514 5.6883
4.46 6.5198 5.0391 5.7256
4.48 6.7617 5.1223 5.7560
4.50 6.9362 5.1988 5.7844
4.52 7.0440 5.2677 5.8128
4.54 7.0886 5.3288 5.8405
4.56 7.0752 5.3826 5.8635
4.58 7.0091 5.4296 5.8769
4.60 6.8975 5.4702 5.8756
4.62 6.7510 5.5042 5.8570
4.64 6.5826 5.5309 5.8213
4.66 6.4069 5.5490 5.7719
4.68 6.2366 5.5570 5.7142
4.70 6.0813 5.5540 5.6544
4.72 5.9464 5.5398 5.5976
4.74 5.8343 5.5150 5.5471
4.76 5.7450 5.4813 5.5032
4.78 5.6763 5.4409 5.4640
4.80 5.6242 5.3966 5.4261
4.82 5.5822 5.3514 5.3862
4.84 5.5427 5.3088 5.3420
4.86 5.4980 5.2715 5.2938
4.88 5.4431 5.2416 5.2439
4.90 5.3772 5.2197 5.1962
4.92 5.3041 5.2045 5.1556
4.94 5.2314 5.1937 5.1260
4.96 5.1676 5.1840 5.1105
4.98 5.1195 5.1728 5.1098
5.00 5.0909 5.1580 5.1228
5.02 5.0813 5.1395 5.1463
5.04 5.0870 5.1180 5.1754
5.06 5.1021 5.0957 5.2050
5.08 5.1201 5.0749 5.2304
5.10 5.1350 5.0580 5.2484
5.12 5.1416 5.0469 5.2580
5.14 5.1363 5.0427 5.2596
5.16 5.1160 5.0453 5.2548
5.18 5.0793 5.0530 5.2449
5.20 5.0265 5.0631 5.2305
5.22 4.9604 5.0720 5.2116
5.24 4.8861 5.0763 5.1877
5.26 4.8097 5.0734 5.1592
5.28 4.7373 5.0625 5.1270
5.30 4.6736 5.0445 5.0929
5.32 4.6216 5.0216 5.0591
5.34 4.5836 4.9968 5.0271
5.36 4.5615 4.9732 4.9979
5.38 4.5577 4.9532 4.9716
5.40 4.5744 4.9388 4.9478
5.42 4.6130 4.9311 4.9257
5.44 4.6731 4.9308 4.9045
5.46 4.7517 4.9379 4.8834
5.48 4.8443 4.9515 4.8619
5.50 4.9457 4.9696 4.8393
5.52 5.0517 4.9899 4.8158
5.54 5.1589 5.0094 4.7916
5.56 5.2643 5.0260 4.7678
5.58 5.3639 5.0383 4.7458
5.60 5.4515 5.0458 4.7271
5.62 5.5187 5.0489 4.7127
5.64 5.5566 5.0483 4.7030
5.66 5.5587 5.0444 4.6975
5.68 5.5228 5.0380 4.6947
5.70 5.4524 5.0296 4.6928
5.72 5.3558 5.0204 4.6899
5.74 5.2435 5.0117 4.6842
5.76 5.1264 5.0049 4.6750
5.78 5.0143 5.0003 4.6621
5.80 4.9158 4.9971 4.6466
5.82 4.8374 4.9928 4.6305
5.84 4.7839 4.9835 4.6153
5.86 4.7574 4.9653 4.6022
5.88 4.7564 4.9348 4.5910
5.90 4.7757 4.8909 4.5802
5.92 4.8084 4.8345 4.5676
5.94 4.8468 4.7693 4.5514
5.96 4.8840 4.7004 4.5308
5.98 4.9145 4.6332 4.5059
6.00 4.9337 4.5730 4.4780
6.02 4.9381 4.5230 4.4481
6.04 4.9247 4.4848 4.4176
6.06 4.8923 4.4578 4.3873
6.08 4.8422 4.4402 4.3581
6.10 4.7782 4.4293 4.3306
6.12 4.7060 4.4231 4.3055
6.14 4.6321 4.4195 4.2833
6.16 4.5620 4.4170 4.2644
6.18 4.4990 4.4141 4.2484
6.20 4.4443 4.4092 4.2346
6.22 4.3970 4.4009 4.2217
6.24 4.3547 4.3878 4.2082
6.26 4.3153 4.3692 4.1922
6.28 4.2769 4.3449 4.1723
6.30 4.2389 4.3152 4.1480
6.32 4.2018 4.2804 4.1198
6.34 4.1667 4.2411 4.0894
6.36 4.1347 4.1974 4.0588
6.38 4.1062 4.1498 4.0300
6.40 4.0806 4.0982 4.0043
6.42 4.0575 4.0432 3.9818
6.44 4.0367 3.9853 3.9615
6.46 4.0192 3.9256 3.9417
6.48 4.0066 3.8651 3.9206
6.50 3.9994 3.8056 3.8966
6.52 3.9952 3.7485 3.8683
6.54 3.9876 3.6946 3.8347
6.56 3.9669 3.6443 3.7951
6.58 3.9229 3.5966 3.7485
6.60 3.8472 3.5502 3.6946
```

Each is summed from zero, a row standing for 0.01 eV on either side, and the table gives the photon energy by which the area reaches each value. Areas are used since the mesh leaves spikes in the curve itself.

| Area under ε₂ from zero (eV) | Reached at rest by (eV) | At 300 K, pattern 1 (eV) | At 300 K, pattern 2 (eV) | Shift (meV) |
| --- | --- | --- | --- | --- |
| 0.01 | 2.977 | 2.353 | 2.391 | −605 ± 19 |
| 0.03 | 3.118 | 2.618 | 2.651 | −484 ± 16 |
| 0.1 | 3.258 | 2.939 | 2.907 | −335 ± 16 |
| 0.3 | 3.436 | 3.201 | 3.150 | −260 ± 26 |
| 1 | 3.641 | 3.543 | 3.508 | −115 ± 18 |
| 3 | 4.095 | 4.076 | 4.077 | −18 ± 1 |

The area in each window, in eV, shows how the motion changes the absorption there.

| Window (eV) | At rest | At 300 K |
| --- | --- | --- |
| 1.5 to 2.0 | 0.0000 | 0.0001 ± 0.0001 |
| 2.0 to 2.5 | 0.0000 | 0.0167 ± 0.0014 |
| 2.5 to 3.0 | 0.0120 | 0.1243 ± 0.0138 |
| 3.0 to 3.5 | 0.4436 | 0.7858 ± 0.0399 |
| 3.5 to 4.0 | 2.2099 | 1.7647 ± 0.0666 |
| 4.0 to 4.5 | 2.1740 | 2.3177 ± 0.1333 |
| 4.5 to 5.0 | 3.0056 | 2.7232 ± 0.0377 |
| 5.0 to 5.5 | 2.4378 | 2.5336 ± 0.0183 |
| 5.5 to 6.0 | 2.5572 | 2.4037 ± 0.0729 |
| 6.0 to 6.5 | 2.2016 | 2.1173 ± 0.0270 |

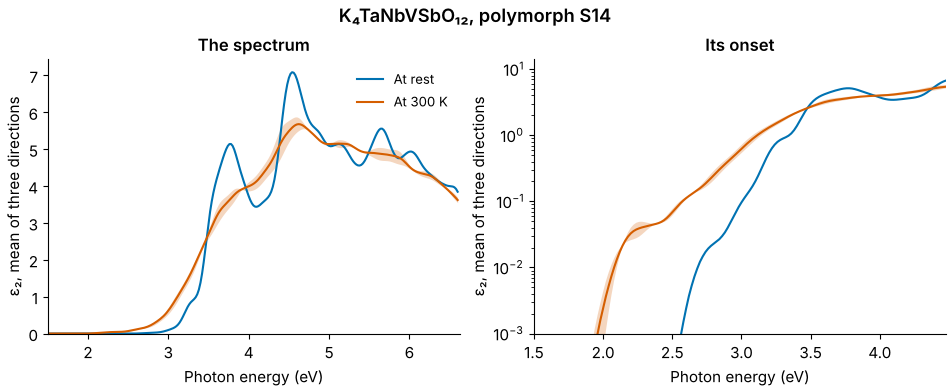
The imaginary part of the permittivity in a supercell of 120 atoms, at rest and displaced as at 300 K, on a linear and a logarithmic scale. The shading spans the two pairs of arrangements. Both curves have the same Gaussian smearing of 0.1 eV.

### Limits

The mesh's least gap at rest is 2.63 eV, against 2.58 eV at the wave vectors where the gap's shift is followed. A mesh this coarse can leave false peaks in either curve, and no finer one was tried.

The smallest areas can follow the smearing's tail and each arrangement's outermost levels, whose least gaps on the mesh are 2.15, 2.26, 2.24 and 2.02 eV. Those depend on the supercell's size, so these shifts aren't the gap's.

Electrons and holes don't interact, the gap is that of r²SCAN+rVV10, and spin–orbit coupling, thermal expansion and polar waves longer than the supercell are left out.

The bars are half the difference between two pairs of arrangements, and at least one in the last digit. They cover sampling alone, and two pairs can agree by chance.

The displacements are those of PET-MAD's harmonic phonons, and DFT's restoring work on them is 1.05 times the harmonic one.

### Wall time and hardware

VASP, r²SCAN+rVV10, self-consistent density and optical spectrum of a supercell of 120 atoms: a median of 60 min of wall time each (42 to 144 over 5 runs, to the nearest minute), on 60 virtual x86-64 CPUs of shared hosts, with one rank on each or on every other one
